# The search for the structures of TiXeO3

The nominal charges in TiXeO3 are Ti +4, Xe +2 and O -2. A search relaxed 39960 starts, in cells of up to 60 atoms, and found 3628 distinct states, numbered from the lowest. These energies come from a learned interatomic potential, not from DFT, and are for static structures at zero pressure. They are in meV per atom above the lowest state. A structure is given by its space group, its conventional cell in Å and degrees, and one atom of each site, with its Wyckoff position and fractional coordinates. Wave vectors and meshes refer to the primitive cell that was calculated, which isn't always the one printed. An atom's neighbours are those within 1.2 times the distance of its nearest, with each distance scaled by the two atoms' covalent radii, and any within the sum of those radii.

## The course of the search

Of the states, 176 lie within 5 meV/atom of the lowest, 370 within 10, 434 within 25, 515 within 50 and 1453 within 100. After the first search, 3 more lineages each began from starts of their own, and then all were merged. Before the merger the first search ended at +14.5 meV/atom, and the others at +1.1, +62.3 and +3.1. No start reached the lowest state directly: it came from changing or reordering another, so a lower state may well exist. Within 50 meV/atom of it, starts reached 515 states, 255 of them only once and 66 twice. By the Chao1 estimate about 483 more in that range were missed.

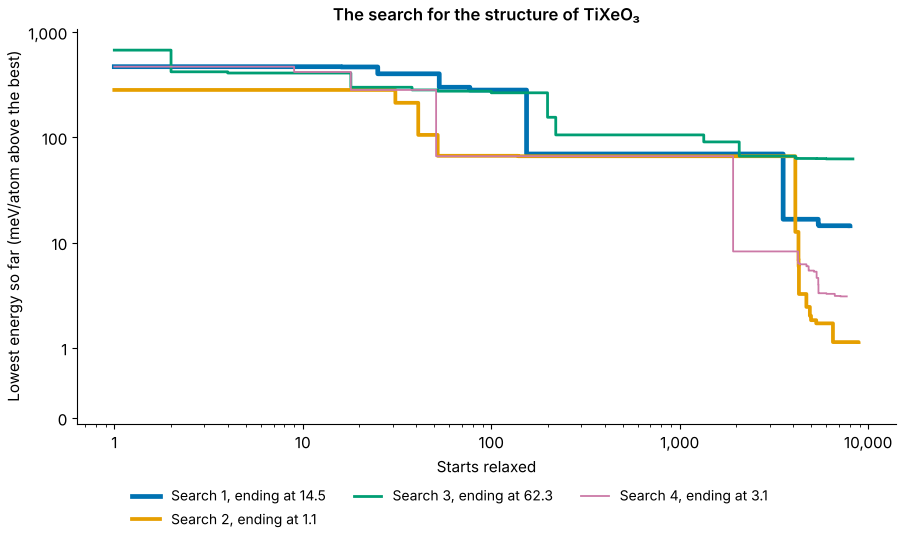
The lowest energy against the number of starts in 4 independent searches, which ended at 14.5, 1.1, 62.3 and 3.1 meV/atom above the lowest state. They were then merged, and 6,930 more starts, not shown, lowered it by 1.1 meV/atom. The energy axis is linear up to 1 meV/atom and logarithmic above.

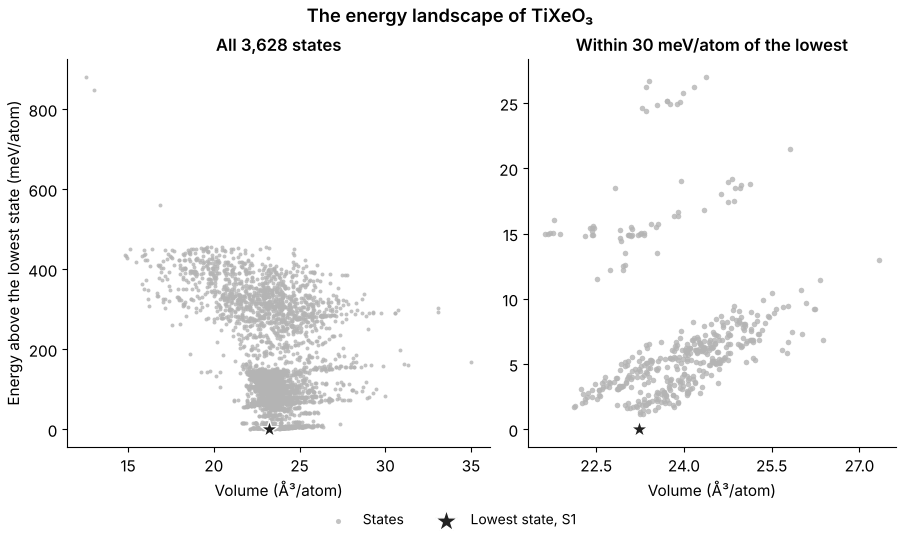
The energy and volume of the 3,628 states that the search relaxed fully, of which 442 lie within 30 meV/atom of the lowest. The lowest, S1, has space group P1 and 23.23 Å³/atom. Only the lower starts were followed to the end, so high states are under-counted.

## The low-lying structures

S1, with 60 atoms in the cell that was calculated:
P1; a 7.457, b 8.930, c 21.095, α 86.9, β 83.5, γ 90.0
Ti 0.300 0.488 0.474
Ti 0.516 0.641 0.578
Ti 0.300 0.154 0.474
Ti 0.516 0.307 0.578
Ti 0.299 0.821 0.474
Ti 0.516 0.974 0.578
Ti 0.799 0.488 0.474
Ti 0.016 0.641 0.578
Ti 0.799 0.154 0.474
Ti 0.016 0.307 0.578
Ti 0.800 0.821 0.474
Ti 0.016 0.974 0.578
Xe 0.327 0.146 0.119
Xe 0.201 0.074 0.779
Xe 0.614 0.130 0.283
Xe 0.707 0.826 0.776
Xe 0.110 0.378 0.279
Xe 0.704 0.319 0.765
Xe 0.614 0.619 0.278
Xe 0.208 0.580 0.767
Xe 0.111 0.870 0.285
Xe 0.322 0.649 0.114
Xe 0.830 0.398 0.101
Xe 0.828 0.899 0.113
O 0.492 0.751 0.942
O 0.500 0.468 0.627
O 0.540 0.484 0.502
O 0.275 0.644 0.549
O 0.699 0.094 0.918
O 0.315 0.661 0.424
O 0.954 0.393 0.917
O 0.501 0.134 0.627
O 0.540 0.150 0.502
O 0.275 0.311 0.549
O 0.632 0.752 0.965
O 0.317 0.327 0.424
O 0.679 0.122 0.973
O 0.500 0.801 0.627
O 0.540 0.817 0.502
O 0.275 0.978 0.549
O 0.388 0.398 0.914
O 0.315 0.994 0.424
O 0.059 0.711 0.972
O 0.001 0.468 0.627
O 0.040 0.484 0.502
O 0.775 0.645 0.549
O 0.114 0.097 0.964
O 0.816 0.661 0.424
O 0.373 0.404 0.971
O 0.000 0.134 0.627
O 0.040 0.151 0.502
O 0.775 0.311 0.549
O 0.061 0.759 0.917
O 0.814 0.327 0.424
O 0.264 0.046 0.955
O 0.001 0.801 0.627
O 0.040 0.817 0.502
O 0.775 0.978 0.549
O 0.814 0.461 0.919
O 0.815 0.994 0.424
Ti has 6 O at 1.81–2.17 Å; O–O contacts of 1.21 Å; Ti–Ti contacts of 2.98 Å.
Volume 23.23 Å³/atom. Energy 0.0 meV/atom.
By those neighbours, the Ti polyhedra share corners and edges with one another and form sheets; no two Xe share an anion. All the bonds between cations and anions together form isolated groups and sheets.

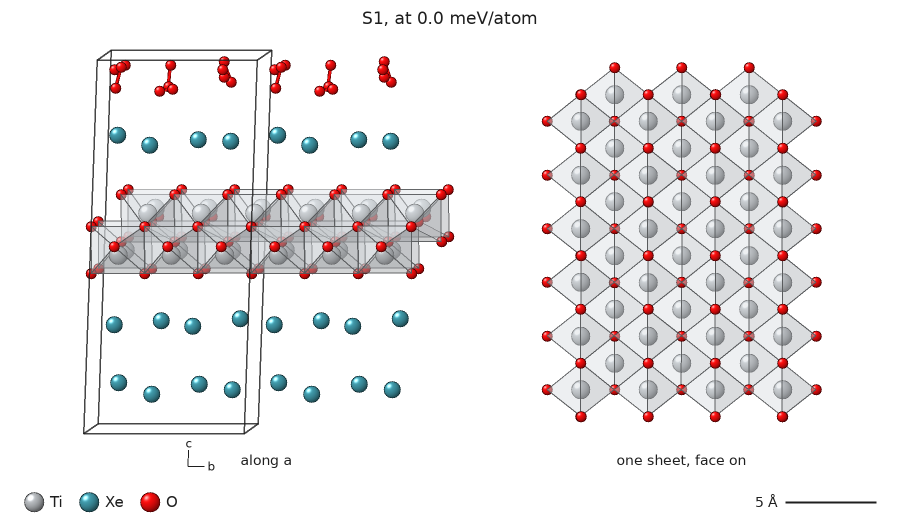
S1, at 0.0 meV/atom, seen along a (left) and as one sheet, face on (right), with its conventional cell outlined. Polyhedra are drawn round Ti.

S2, with 60 atoms in the cell that was calculated:
P1; a 7.457, b 8.931, c 21.096, α 87.5, β 84.0, γ 90.0
Ti 0.335 0.474 0.476
Ti 0.554 0.630 0.580
Ti 0.335 0.140 0.476
Ti 0.555 0.296 0.580
Ti 0.335 0.807 0.476
Ti 0.554 0.963 0.580
Ti 0.835 0.474 0.476
Ti 0.055 0.630 0.580
Ti 0.835 0.140 0.476
Ti 0.054 0.296 0.580
Ti 0.835 0.807 0.476
Ti 0.054 0.963 0.580
Xe 0.033 0.149 0.120
Xe 0.248 0.071 0.778
Xe 0.640 0.133 0.287
Xe 0.747 0.823 0.777
Xe 0.645 0.624 0.281
Xe 0.750 0.315 0.769
Xe 0.536 0.895 0.119
Xe 0.247 0.580 0.768
Xe 0.140 0.872 0.285
Xe 0.038 0.649 0.110
Xe 0.144 0.386 0.282
Xe 0.535 0.395 0.112
O 0.401 0.724 0.916
O 0.540 0.458 0.629
O 0.577 0.471 0.504
O 0.313 0.633 0.551
O 0.568 0.072 0.912
O 0.349 0.645 0.426
O 0.808 0.386 0.945
O 0.541 0.125 0.629
O 0.577 0.137 0.504
O 0.313 0.299 0.551
O 0.399 0.736 0.973
O 0.351 0.312 0.426
O 0.545 0.101 0.967
O 0.539 0.791 0.629
O 0.577 0.804 0.504
O 0.313 0.966 0.551
O 0.262 0.365 0.919
O 0.350 0.979 0.426
O 0.972 0.711 0.931
O 0.040 0.458 0.629
O 0.077 0.470 0.504
O 0.813 0.633 0.551
O 0.998 0.080 0.946
O 0.851 0.645 0.426
O 0.231 0.391 0.975
O 0.039 0.125 0.629
O 0.077 0.137 0.504
O 0.813 0.299 0.551
O 0.828 0.760 0.953
O 0.849 0.312 0.426
O 0.137 0.019 0.956
O 0.041 0.791 0.629
O 0.077 0.804 0.504
O 0.813 0.966 0.551
O 0.667 0.445 0.936
O 0.850 0.979 0.426
Ti has 6 O at 1.81–2.17 Å; O–O contacts of 1.21 Å; Ti–Ti contacts of 2.98 Å.
Volume 23.27 Å³/atom. Energy 0.0 meV/atom.
By those neighbours, the Ti polyhedra share corners and edges with one another and form sheets; no two Xe share an anion. All the bonds between cations and anions together form isolated groups and sheets.

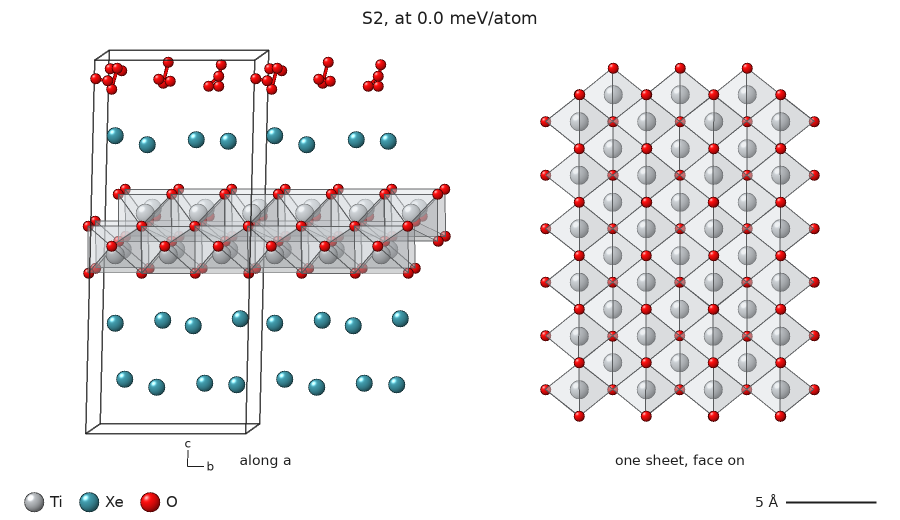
S2, at 0.0 meV/atom, seen along a (left) and as one sheet, face on (right), with its conventional cell outlined. Polyhedra are drawn round Ti.

S3, with 60 atoms in the cell that was calculated:
P1; a 7.457, b 8.934, c 21.273, α 80.9, β 87.0, γ 90.0
Ti 0.646 0.888 0.452
Ti 0.880 0.016 0.555
Ti 0.646 0.555 0.452
Ti 0.880 0.682 0.555
Ti 0.645 0.221 0.452
Ti 0.880 0.349 0.555
Ti 0.146 0.888 0.452
Ti 0.380 0.016 0.555
Ti 0.146 0.555 0.451
Ti 0.380 0.682 0.555
Ti 0.146 0.221 0.451
Ti 0.380 0.349 0.555
Xe 0.922 0.501 0.256
Xe 0.599 0.431 0.751
Xe 0.776 0.326 0.086
Xe 0.100 0.683 0.749
Xe 0.919 0.993 0.260
Xe 0.603 0.943 0.743
Xe 0.422 0.248 0.260
Xe 0.251 0.392 0.924
Xe 0.270 0.044 0.088
Xe 0.102 0.193 0.749
Xe 0.423 0.745 0.257
Xe 0.756 0.111 0.919
O 0.514 0.778 0.002
O 0.873 0.830 0.605
O 0.891 0.877 0.480
O 0.635 0.026 0.527
O 0.265 0.978 0.905
O 0.653 0.073 0.402
O 0.760 0.768 0.119
O 0.874 0.497 0.605
O 0.891 0.544 0.480
O 0.635 0.693 0.527
O 0.521 0.642 0.007
O 0.654 0.740 0.402
O 0.276 0.861 0.883
O 0.873 0.164 0.605
O 0.891 0.211 0.480
O 0.634 0.360 0.527
O 0.766 0.903 0.100
O 0.652 0.407 0.402
O 0.082 0.724 0.016
O 0.373 0.830 0.605
O 0.391 0.877 0.480
O 0.134 0.026 0.527
O 0.720 0.657 0.878
O 0.153 0.073 0.402
O 0.252 0.447 0.104
O 0.372 0.497 0.605
O 0.391 0.544 0.480
O 0.134 0.693 0.527
O 0.950 0.730 0.986
O 0.152 0.740 0.402
O 0.779 0.534 0.899
O 0.374 0.164 0.605
O 0.391 0.211 0.480
O 0.135 0.360 0.527
O 0.282 0.559 0.127
O 0.154 0.407 0.402
Ti has 6 O at 1.81–2.17 Å; O–O contacts of 1.21 Å; Ti–Ti contacts of 2.98 Å.
Volume 23.29 Å³/atom. Energy +1.1 meV/atom.
By those neighbours, the Ti polyhedra share corners and edges with one another and form sheets; no two Xe share an anion. All the bonds between cations and anions together form isolated groups and sheets.

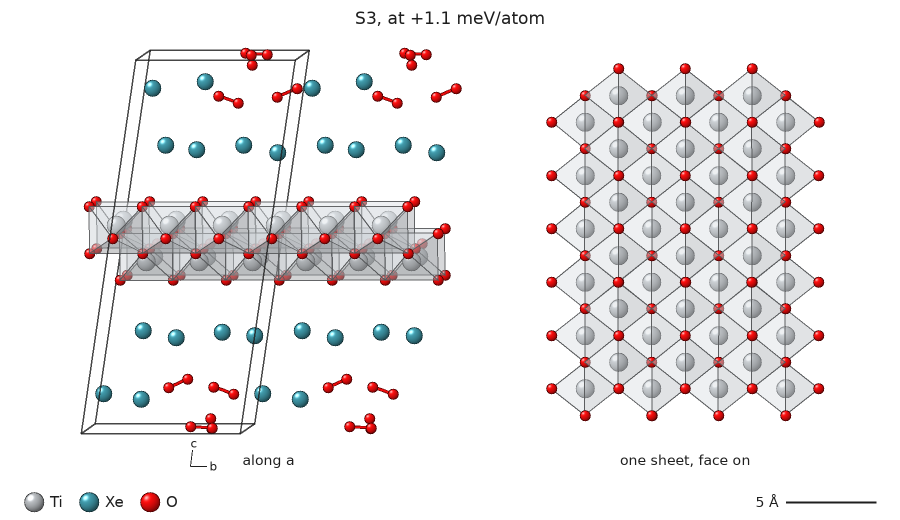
S3, at +1.1 meV/atom, seen along a (left) and as one sheet, face on (right), with its conventional cell outlined. Polyhedra are drawn round Ti.

S4, with 60 atoms in the cell that was calculated:
P1; a 7.462, b 8.932, c 20.952, α 88.5, β 87.9, γ 90.0
Ti 0.557 0.872 0.449
Ti 0.296 0.032 0.553
Ti 0.557 0.205 0.449
Ti 0.296 0.365 0.553
Ti 0.557 0.538 0.449
Ti 0.296 0.699 0.553
Ti 0.057 0.538 0.449
Ti 0.796 0.699 0.553
Ti 0.057 0.872 0.449
Ti 0.796 0.032 0.553
Ti 0.057 0.205 0.449
Ti 0.796 0.365 0.553
Xe 0.568 0.726 0.086
Xe 0.029 0.998 0.742
Xe 0.328 0.564 0.263
Xe 0.528 0.244 0.747
Xe 0.329 0.058 0.250
Xe 0.526 0.736 0.743
Xe 0.359 0.981 0.914
Xe 0.024 0.483 0.750
Xe 0.828 0.315 0.249
Xe 0.861 0.747 0.908
Xe 0.829 0.827 0.258
Xe 0.362 0.486 0.914
O 0.006 0.045 0.105
O 0.290 0.196 0.602
O 0.304 0.870 0.477
O 0.549 0.700 0.524
O 0.614 0.140 0.042
O 0.562 0.708 0.399
O 0.090 0.704 0.059
O 0.292 0.529 0.602
O 0.304 0.203 0.477
O 0.549 0.034 0.524
O 0.032 0.065 0.048
O 0.563 0.041 0.399
O 0.938 0.198 0.903
O 0.291 0.862 0.602
O 0.304 0.536 0.477
O 0.549 0.367 0.524
O 0.225 0.340 0.128
O 0.562 0.374 0.399
O 0.594 0.134 0.099
O 0.791 0.862 0.602
O 0.804 0.536 0.477
O 0.049 0.367 0.524
O 0.858 0.397 0.075
O 0.062 0.374 0.399
O 0.288 0.362 0.074
O 0.792 0.196 0.602
O 0.804 0.870 0.477
O 0.049 0.700 0.524
O 0.782 0.233 0.900
O 0.062 0.708 0.399
O 0.912 0.410 0.020
O 0.790 0.529 0.602
O 0.804 0.203 0.477
O 0.049 0.034 0.524
O 0.070 0.678 0.116
O 0.062 0.041 0.399
Ti has 6 O at 1.81–2.17 Å; O–O contacts of 1.21 Å; Ti–Ti contacts of 2.98 Å.
Volume 23.25 Å³/atom. Energy +1.2 meV/atom.
By those neighbours, the Ti polyhedra share corners and edges with one another and form sheets; no two Xe share an anion. All the bonds between cations and anions together form isolated groups and sheets.

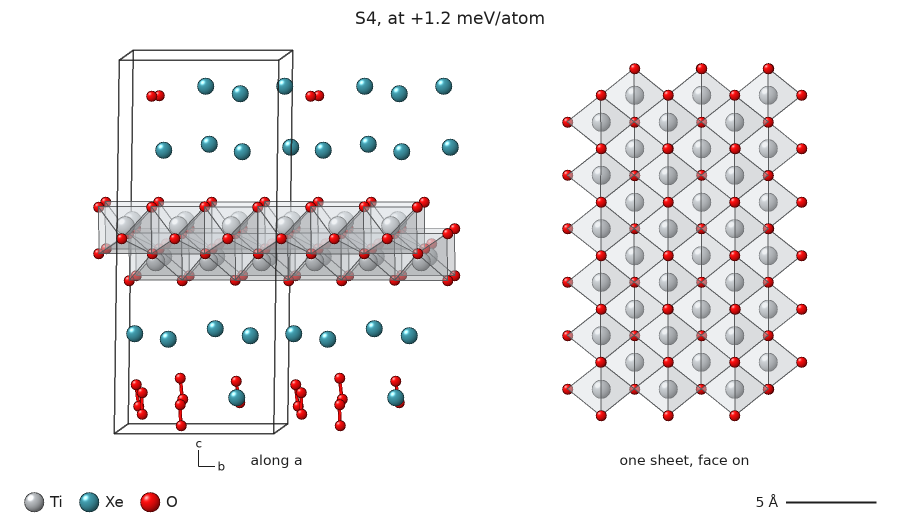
S4, at +1.2 meV/atom, seen along a (left) and as one sheet, face on (right), with its conventional cell outlined. Polyhedra are drawn round Ti.

S5, with 60 atoms in the cell that was calculated:
P1; a 7.462, b 8.933, c 21.110, α 82.7, β 87.7, γ 89.9
Ti 0.186 0.863 0.450
Ti 0.924 0.998 0.554
Ti 0.186 0.196 0.450
Ti 0.924 0.331 0.554
Ti 0.186 0.529 0.450
Ti 0.924 0.664 0.554
Ti 0.686 0.529 0.450
Ti 0.424 0.665 0.554
Ti 0.686 0.863 0.450
Ti 0.424 0.998 0.554
Ti 0.686 0.196 0.450
Ti 0.424 0.331 0.554
Xe 0.669 0.830 0.092
Xe 0.151 0.148 0.749
Xe 0.959 0.888 0.262
Xe 0.653 0.391 0.751
Xe 0.959 0.389 0.244
Xe 0.650 0.898 0.746
Xe 0.462 0.084 0.918
Xe 0.157 0.641 0.743
Xe 0.453 0.615 0.265
Xe 0.974 0.833 0.910
Xe 0.463 0.127 0.252
Xe 0.482 0.585 0.925
O 0.783 0.217 0.029
O 0.917 0.150 0.604
O 0.933 0.854 0.479
O 0.178 0.673 0.526
O 0.410 0.460 0.112
O 0.192 0.711 0.401
O 0.171 0.751 0.121
O 0.919 0.483 0.604
O 0.933 0.187 0.479
O 0.178 0.007 0.526
O 0.905 0.154 0.004
O 0.191 0.044 0.400
O 0.075 0.360 0.889
O 0.919 0.816 0.604
O 0.933 0.521 0.479
O 0.178 0.340 0.526
O 0.154 0.151 0.117
O 0.192 0.378 0.400
O 0.560 0.413 0.106
O 0.419 0.816 0.604
O 0.433 0.521 0.479
O 0.678 0.340 0.526
O 0.081 0.472 0.029
O 0.692 0.378 0.400
O 0.279 0.146 0.080
O 0.420 0.150 0.604
O 0.433 0.854 0.478
O 0.678 0.673 0.526
O 0.930 0.418 0.893
O 0.692 0.711 0.401
O 0.947 0.504 0.058
O 0.418 0.483 0.604
O 0.433 0.187 0.478
O 0.678 0.006 0.525
O 0.182 0.804 0.065
O 0.693 0.044 0.400
Ti has 6 O at 1.81–2.17 Å; O–O contacts of 1.21 Å; Ti–Ti contacts of 2.98 Å.
Volume 23.24 Å³/atom. Energy +1.3 meV/atom.
By those neighbours, the Ti polyhedra share corners and edges with one another and form sheets; no two Xe share an anion. All the bonds between cations and anions together form isolated groups and sheets.

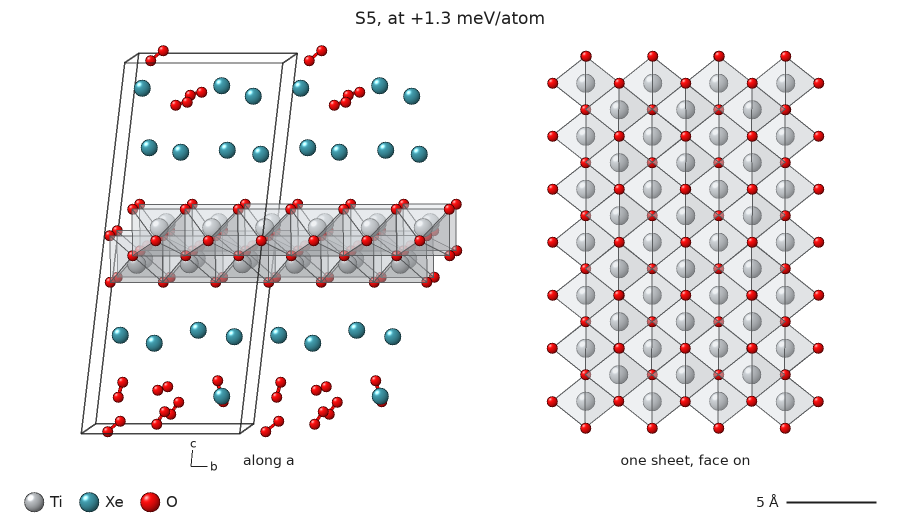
S5, at +1.3 meV/atom, seen along a (left) and as one sheet, face on (right), with its conventional cell outlined. Polyhedra are drawn round Ti.

S6, with 60 atoms in the cell that was calculated:
P1; a 7.457, b 8.933, c 21.490, α 101.0, β 93.6, γ 90.0
Ti 0.415 0.912 0.537
Ti 0.146 0.364 0.433
Ti 0.415 0.578 0.537
Ti 0.146 0.031 0.433
Ti 0.414 0.245 0.537
Ti 0.146 0.698 0.433
Ti 0.915 0.245 0.537
Ti 0.646 0.031 0.433
Ti 0.915 0.911 0.537
Ti 0.646 0.698 0.433
Ti 0.915 0.578 0.537
Ti 0.646 0.364 0.433
Xe 0.201 0.891 0.732
Xe 0.363 0.304 0.246
Xe 0.387 0.231 0.902
Xe 0.865 0.060 0.239
Xe 0.201 0.379 0.726
Xe 0.884 0.956 0.897
Xe 0.699 0.132 0.731
Xe 0.872 0.713 0.074
Xe 0.889 0.464 0.890
Xe 0.861 0.567 0.247
Xe 0.698 0.638 0.725
Xe 0.360 0.802 0.229
O 0.377 0.725 0.048
O 0.138 0.175 0.384
O 0.159 0.232 0.508
O 0.401 0.044 0.462
O 0.347 0.371 0.081
O 0.422 0.101 0.586
O 0.178 0.029 0.041
O 0.137 0.842 0.384
O 0.159 0.898 0.508
O 0.401 0.711 0.462
O 0.321 0.635 0.002
O 0.424 0.767 0.586
O 0.502 0.412 0.090
O 0.138 0.508 0.384
O 0.159 0.565 0.508
O 0.401 0.377 0.462
O 0.189 0.045 0.098
O 0.423 0.434 0.586
O 0.586 0.045 0.034
O 0.637 0.842 0.384
O 0.659 0.899 0.508
O 0.901 0.377 0.461
O 0.917 0.304 0.097
O 0.923 0.434 0.586
O 0.389 0.677 0.865
O 0.637 0.508 0.384
O 0.659 0.565 0.508
O 0.901 0.044 0.461
O 0.595 0.062 0.091
O 0.925 0.101 0.586
O 0.907 0.286 0.040
O 0.636 0.175 0.384
O 0.659 0.232 0.508
O 0.901 0.710 0.462
O 0.399 0.807 0.893
O 0.923 0.767 0.586
Ti has 6 O at 1.81–2.17 Å; O–O contacts of 1.21 Å; Ti–Ti contacts of 2.98 Å.
Volume 23.38 Å³/atom. Energy +1.4 meV/atom.
By those neighbours, the Ti polyhedra share corners and edges with one another and form sheets; no two Xe share an anion. All the bonds between cations and anions together form isolated groups and sheets.

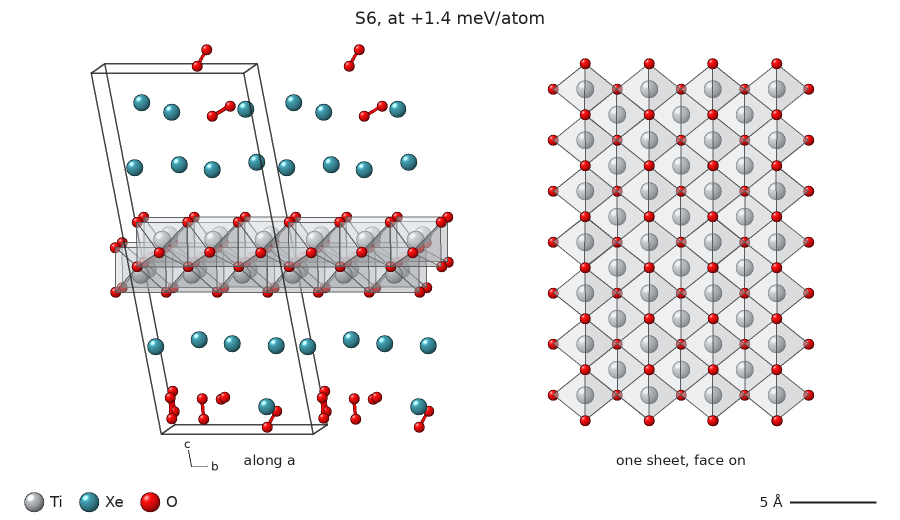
S6, at +1.4 meV/atom, seen along a (left) and as one sheet, face on (right), with its conventional cell outlined. Polyhedra are drawn round Ti.

S7, with 60 atoms in the cell that was calculated:
P1; a 7.456, b 8.933, c 21.273, α 88.1, β 84.9, γ 90.0
Ti 0.994 0.200 0.453
Ti 0.718 0.025 0.556
Ti 0.495 0.533 0.454
Ti 0.218 0.358 0.556
Ti 0.994 0.866 0.453
Ti 0.218 0.691 0.556
Ti 0.494 0.200 0.453
Ti 0.218 0.025 0.556
Ti 0.994 0.533 0.454
Ti 0.718 0.358 0.556
Ti 0.494 0.866 0.453
Ti 0.718 0.691 0.556
Xe 0.192 0.491 0.092
Xe 0.919 0.800 0.751
Xe 0.294 0.745 0.259
Xe 0.921 0.313 0.742
Xe 0.290 0.242 0.268
Xe 0.218 0.800 0.923
Xe 0.684 0.754 0.092
Xe 0.418 0.046 0.744
Xe 0.796 0.994 0.258
Xe 0.418 0.557 0.751
Xe 0.794 0.500 0.263
Xe 0.730 0.522 0.919
O 0.834 0.082 0.886
O 0.706 0.187 0.605
O 0.737 0.197 0.482
O 0.975 0.027 0.528
O 0.179 0.916 0.105
O 0.007 0.037 0.405
O 0.613 0.233 0.128
O 0.205 0.521 0.605
O 0.237 0.531 0.482
O 0.475 0.360 0.528
O 0.690 0.025 0.881
O 0.507 0.370 0.405
O 0.195 0.037 0.127
O 0.705 0.854 0.605
O 0.737 0.864 0.482
O 0.475 0.693 0.528
O 0.222 0.378 0.906
O 0.508 0.703 0.404
O 0.479 0.204 0.994
O 0.206 0.187 0.605
O 0.237 0.197 0.482
O 0.475 0.027 0.528
O 0.901 0.091 0.027
O 0.506 0.037 0.404
O 0.236 0.261 0.879
O 0.707 0.521 0.605
O 0.737 0.531 0.482
O 0.975 0.360 0.528
O 0.469 0.072 0.009
O 0.007 0.370 0.405
O 0.011 0.182 0.005
O 0.207 0.854 0.605
O 0.237 0.864 0.482
O 0.975 0.694 0.528
O 0.703 0.338 0.106
O 0.006 0.704 0.404
Ti has 6 O at 1.81–2.17 Å; O–O contacts of 1.21 Å; Ti–Ti contacts of 2.98 Å.
Volume 23.50 Å³/atom. Energy +1.4 meV/atom.
By those neighbours, the Ti polyhedra share corners and edges with one another and form sheets; no two Xe share an anion. All the bonds between cations and anions together form isolated groups and sheets.

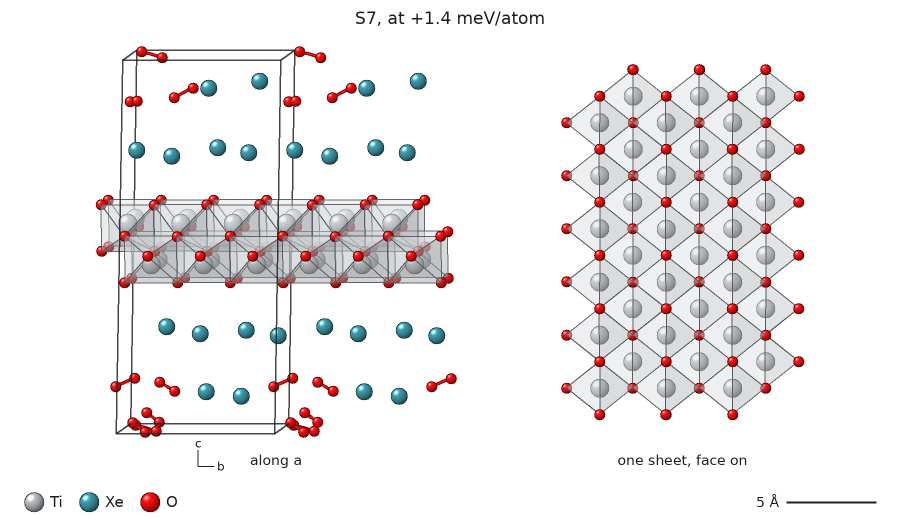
S7, at +1.4 meV/atom, seen along a (left) and as one sheet, face on (right), with its conventional cell outlined. Polyhedra are drawn round Ti.

S8, with 60 atoms in the cell that was calculated:
P1; a 7.463, b 8.931, c 21.343, α 82.3, β 82.7, γ 90.0
Ti 0.544 0.782 0.547
Ti 0.831 0.982 0.443
Ti 0.544 0.448 0.547
Ti 0.331 0.648 0.443
Ti 0.044 0.115 0.547
Ti 0.832 0.315 0.443
Ti 0.044 0.782 0.547
Ti 0.332 0.981 0.443
Ti 0.044 0.448 0.547
Ti 0.832 0.648 0.443
Ti 0.544 0.115 0.547
Ti 0.332 0.315 0.443
Xe 0.762 0.627 0.911
Xe 0.148 0.302 0.251
Xe 0.720 0.942 0.741
Xe 0.649 0.540 0.243
Xe 0.221 0.702 0.736
Xe 0.841 0.315 0.080
Xe 0.831 0.117 0.905
Xe 0.654 0.032 0.255
Xe 0.228 0.189 0.744
Xe 0.150 0.778 0.253
Xe 0.727 0.434 0.737
Xe 0.930 0.812 0.075
O 0.435 0.764 0.092
O 0.350 0.831 0.394
O 0.304 0.791 0.518
O 0.071 0.972 0.472
O 0.348 0.885 0.888
O 0.027 0.932 0.596
O 0.191 0.427 0.888
O 0.349 0.497 0.394
O 0.304 0.457 0.519
O 0.571 0.639 0.472
O 0.443 0.819 0.037
O 0.526 0.599 0.596
O 0.242 0.786 0.913
O 0.849 0.164 0.394
O 0.804 0.124 0.519
O 0.071 0.306 0.472
O 0.304 0.499 0.018
O 0.025 0.266 0.596
O 0.250 0.083 0.121
O 0.849 0.831 0.394
O 0.804 0.791 0.519
O 0.571 0.972 0.472
O 0.228 0.134 0.983
O 0.525 0.933 0.596
O 0.335 0.441 0.069
O 0.850 0.497 0.394
O 0.804 0.458 0.518
O 0.071 0.639 0.472
O 0.411 0.105 0.116
O 0.026 0.599 0.596
O 0.388 0.162 0.974
O 0.350 0.164 0.394
O 0.304 0.124 0.519
O 0.571 0.306 0.472
O 0.353 0.437 0.874
O 0.527 0.266 0.596
Ti has 6 O at 1.81–2.17 Å; O–O contacts of 1.21 Å; Ti–Ti contacts of 2.98 Å.
Volume 23.30 Å³/atom. Energy +1.5 meV/atom.
By those neighbours, the Ti polyhedra share corners and edges with one another and form sheets; no two Xe share an anion. All the bonds between cations and anions together form isolated groups and sheets.

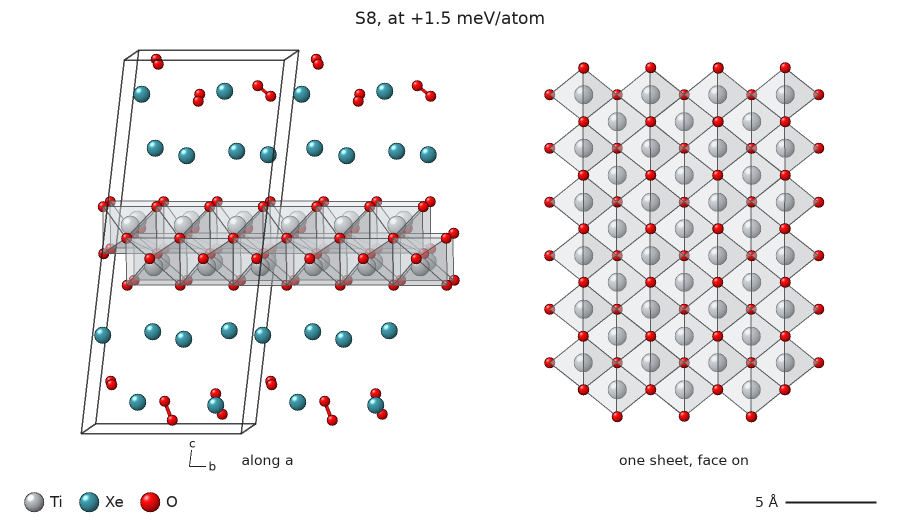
S8, at +1.5 meV/atom, seen along a (left) and as one sheet, face on (right), with its conventional cell outlined. Polyhedra are drawn round Ti.

S9, with 60 atoms in the cell that was calculated:
P1; a 7.465, b 8.933, c 20.829, α 86.5, β 87.4, γ 89.9
Ti 0.916 0.629 0.443
Ti 0.152 0.114 0.548
Ti 0.916 0.962 0.443
Ti 0.152 0.447 0.548
Ti 0.916 0.295 0.443
Ti 0.152 0.781 0.548
Ti 0.416 0.296 0.443
Ti 0.652 0.447 0.548
Ti 0.416 0.629 0.443
Ti 0.652 0.781 0.548
Ti 0.415 0.962 0.443
Ti 0.652 0.114 0.548
Xe 0.059 0.380 0.910
Xe 0.379 0.413 0.734
Xe 0.194 0.037 0.251
Xe 0.876 0.655 0.742
Xe 0.189 0.557 0.244
Xe 0.375 0.908 0.755
Xe 0.695 0.792 0.244
Xe 0.369 0.317 0.086
Xe 0.877 0.106 0.083
Xe 0.878 0.153 0.740
Xe 0.689 0.300 0.256
Xe 0.864 0.874 0.913
O 0.180 0.671 0.028
O 0.146 0.274 0.598
O 0.662 0.625 0.472
O 0.906 0.451 0.519
O 0.557 0.232 0.879
O 0.422 0.136 0.393
O 0.452 0.888 0.098
O 0.146 0.607 0.598
O 0.662 0.958 0.472
O 0.906 0.784 0.519
O 0.108 0.754 0.065
O 0.422 0.469 0.393
O 0.603 0.234 0.934
O 0.145 0.940 0.598
O 0.662 0.291 0.472
O 0.906 0.118 0.519
O 0.535 0.796 0.069
O 0.421 0.803 0.393
O 0.288 0.012 0.970
O 0.645 0.607 0.598
O 0.162 0.291 0.472
O 0.406 0.118 0.519
O 0.517 0.578 0.942
O 0.923 0.803 0.393
O 0.810 0.525 0.106
O 0.646 0.940 0.598
O 0.162 0.625 0.472
O 0.406 0.451 0.519
O 0.365 0.921 0.938
O 0.922 0.136 0.393
O 0.494 0.601 0.885
O 0.645 0.274 0.598
O 0.162 0.958 0.472
O 0.406 0.785 0.519
O 0.789 0.532 0.049
O 0.922 0.469 0.393
Ti has 6 O at 1.81–2.17 Å; O–O contacts of 1.21 Å; Ti–Ti contacts of 2.98 Å.
Volume 23.08 Å³/atom. Energy +1.6 meV/atom.
By those neighbours, the Ti polyhedra share corners and edges with one another and form sheets; no two Xe share an anion. All the bonds between cations and anions together form isolated groups and sheets.

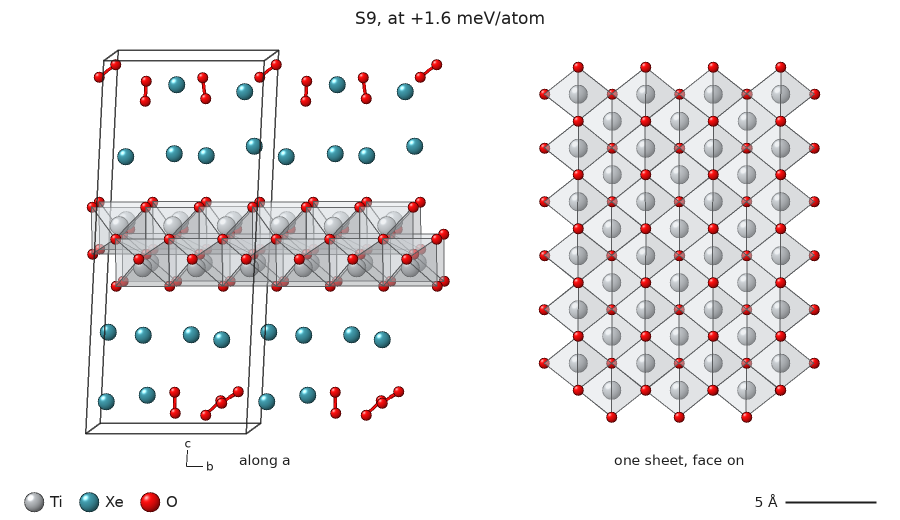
S9, at +1.6 meV/atom, seen along a (left) and as one sheet, face on (right), with its conventional cell outlined. Polyhedra are drawn round Ti.

S10, with 60 atoms in the cell that was calculated:
P1; a 7.468, b 8.935, c 21.085, α 84.0, β 80.8, γ 89.9
Ti 0.072 0.179 0.456
Ti 0.775 0.987 0.561
Ti 0.072 0.513 0.456
Ti 0.775 0.320 0.561
Ti 0.072 0.846 0.456
Ti 0.775 0.654 0.561
Ti 0.572 0.179 0.456
Ti 0.275 0.987 0.561
Ti 0.572 0.513 0.456
Ti 0.275 0.320 0.561
Ti 0.572 0.846 0.456
Ti 0.275 0.654 0.561
Xe 0.628 0.560 0.098
Xe 0.936 0.854 0.757
Xe 0.410 0.791 0.258
Xe 0.939 0.336 0.756
Xe 0.408 0.270 0.264
Xe 0.490 0.771 0.921
Xe 0.110 0.791 0.092
Xe 0.436 0.094 0.762
Xe 0.912 0.032 0.256
Xe 0.438 0.590 0.750
Xe 0.906 0.529 0.267
Xe 0.004 0.559 0.921
O 0.215 0.187 0.923
O 0.753 0.141 0.611
O 0.809 0.172 0.485
O 0.038 0.994 0.533
O 0.884 0.153 0.088
O 0.095 0.025 0.406
O 0.213 0.389 0.063
O 0.752 0.475 0.611
O 0.809 0.506 0.485
O 0.038 0.327 0.533
O 0.250 0.118 0.972
O 0.094 0.358 0.406
O 0.869 0.228 0.038
O 0.752 0.808 0.611
O 0.809 0.839 0.485
O 0.038 0.661 0.533
O 0.567 0.342 0.958
O 0.094 0.692 0.406
O 0.829 0.071 0.913
O 0.251 0.141 0.611
O 0.309 0.172 0.485
O 0.538 0.994 0.533
O 0.459 0.102 0.093
O 0.593 0.025 0.406
O 0.577 0.353 0.900
O 0.252 0.475 0.611
O 0.309 0.506 0.485
O 0.538 0.327 0.533
O 0.888 0.970 0.946
O 0.594 0.358 0.406
O 0.534 0.010 0.061
O 0.253 0.808 0.611
O 0.309 0.839 0.485
O 0.538 0.661 0.532
O 0.172 0.358 0.120
O 0.595 0.692 0.406
Ti has 6 O at 1.81–2.17 Å; O–O contacts of 1.21 Å; Ti–Ti contacts of 2.98 Å.
Volume 23.02 Å³/atom. Energy +1.6 meV/atom.
By those neighbours, the Ti polyhedra share corners and edges with one another and form sheets; no two Xe share an anion. All the bonds between cations and anions together form isolated groups and sheets.

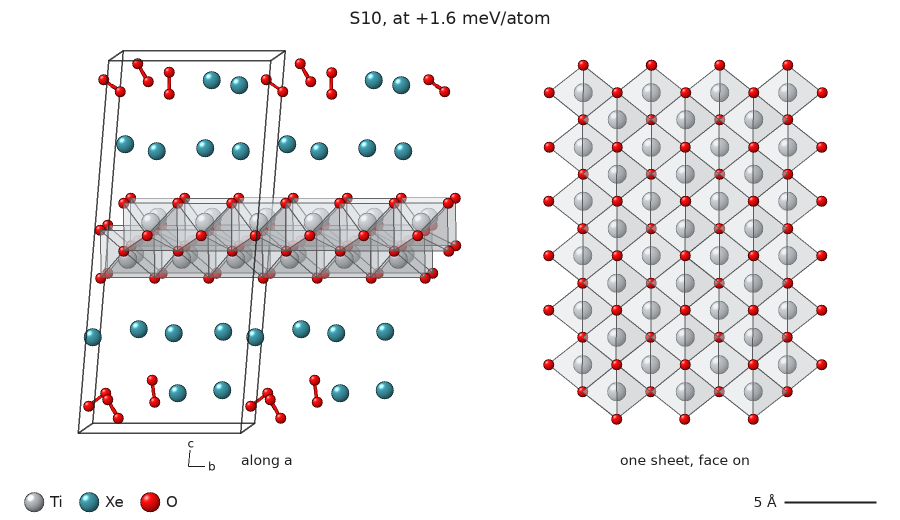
S10, at +1.6 meV/atom, seen along a (left) and as one sheet, face on (right), with its conventional cell outlined. Polyhedra are drawn round Ti.

S11, with 60 atoms in the cell that was calculated:
P1; a 7.463, b 8.933, c 21.424, α 99.7, β 98.4, γ 90.0
Ti 0.472 0.876 0.545
Ti 0.178 0.001 0.441
Ti 0.472 0.210 0.545
Ti 0.678 0.001 0.441
Ti 0.972 0.876 0.545
Ti 0.179 0.667 0.441
Ti 0.972 0.210 0.545
Ti 0.678 0.667 0.441
Ti 0.972 0.543 0.545
Ti 0.179 0.334 0.441
Ti 0.472 0.543 0.545
Ti 0.678 0.334 0.441
Xe 0.259 0.525 0.914
Xe 0.853 0.931 0.255
Xe 0.303 0.208 0.739
Xe 0.345 0.178 0.243
Xe 0.800 0.949 0.729
Xe 0.006 0.323 0.068
Xe 0.170 0.021 0.905
Xe 0.345 0.666 0.243
Xe 0.806 0.453 0.747
Xe 0.844 0.426 0.247
Xe 0.302 0.699 0.739
Xe 0.095 0.847 0.076
O 0.627 0.030 0.104
O 0.657 0.147 0.391
O 0.710 0.865 0.516
O 0.940 0.012 0.469
O 0.700 0.800 0.869
O 0.993 0.063 0.594
O 0.631 0.198 0.928
O 0.656 0.480 0.391
O 0.710 0.198 0.516
O 0.440 0.012 0.469
O 0.607 0.004 0.047
O 0.493 0.063 0.595
O 0.635 0.846 0.917
O 0.159 0.480 0.391
O 0.210 0.865 0.516
O 0.940 0.679 0.469
O 0.488 0.327 0.046
O 0.993 0.730 0.594
O 0.689 0.657 0.112
O 0.158 0.814 0.391
O 0.210 0.198 0.516
O 0.440 0.679 0.469
O 0.745 0.568 0.973
O 0.493 0.730 0.595
O 0.497 0.344 0.104
O 0.158 0.147 0.391
O 0.210 0.531 0.516
O 0.940 0.346 0.469
O 0.540 0.682 0.086
O 0.994 0.396 0.595
O 0.781 0.513 0.921
O 0.657 0.814 0.391
O 0.710 0.531 0.516
O 0.440 0.345 0.469
O 0.674 0.171 0.875
O 0.492 0.396 0.595
Ti has 6 O at 1.81–2.17 Å; O–O contacts of 1.21 Å; Ti–Ti contacts of 2.98 Å.
Volume 23.20 Å³/atom. Energy +1.7 meV/atom.
By those neighbours, the Ti polyhedra share corners and edges with one another and form sheets; no two Xe share an anion. All the bonds between cations and anions together form isolated groups and sheets.

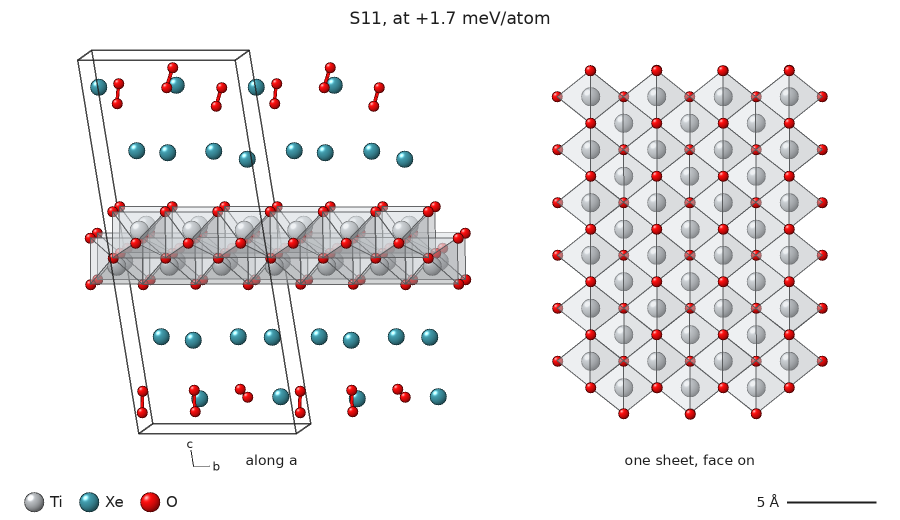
S11, at +1.7 meV/atom, seen along a (left) and as one sheet, face on (right), with its conventional cell outlined. Polyhedra are drawn round Ti.

S15, with 60 atoms in the cell that was calculated:
P1; a 7.455, b 8.930, c 21.733, α 98.5, β 92.3, γ 90.0
Ti 0.855 0.115 0.452
Ti 0.117 0.984 0.554
Ti 0.855 0.448 0.452
Ti 0.117 0.318 0.554
Ti 0.855 0.781 0.452
Ti 0.116 0.651 0.554
Ti 0.355 0.115 0.452
Ti 0.616 0.984 0.554
Ti 0.355 0.448 0.452
Ti 0.617 0.318 0.554
Ti 0.355 0.781 0.452
Ti 0.617 0.651 0.554
Xe 0.579 0.508 0.262
Xe 0.386 0.551 0.746
Xe 0.739 0.691 0.103
Xe 0.891 0.307 0.743
Xe 0.587 0.017 0.267
Xe 0.390 0.049 0.738
Xe 0.086 0.757 0.266
Xe 0.739 0.612 0.907
Xe 0.243 0.956 0.102
Xe 0.886 0.798 0.742
Xe 0.079 0.264 0.261
Xe 0.242 0.877 0.905
O 0.477 0.217 0.002
O 0.123 0.168 0.602
O 0.608 0.125 0.480
O 0.863 0.974 0.526
O 0.737 0.038 0.896
O 0.849 0.931 0.404
O 0.715 0.242 0.126
O 0.121 0.502 0.602
O 0.608 0.458 0.480
O 0.863 0.308 0.526
O 0.497 0.352 0.004
O 0.848 0.264 0.404
O 0.717 0.163 0.883
O 0.123 0.835 0.602
O 0.608 0.791 0.480
O 0.863 0.641 0.526
O 0.766 0.117 0.105
O 0.850 0.597 0.404
O 0.935 0.331 0.009
O 0.622 0.168 0.602
O 0.108 0.125 0.480
O 0.363 0.974 0.526
O 0.256 0.314 0.878
O 0.349 0.931 0.404
O 0.240 0.532 0.109
O 0.623 0.502 0.602
O 0.108 0.458 0.480
O 0.363 0.308 0.526
O 0.036 0.226 0.996
O 0.350 0.264 0.404
O 0.205 0.437 0.900
O 0.622 0.835 0.602
O 0.108 0.792 0.480
O 0.363 0.641 0.526
O 0.247 0.404 0.120
O 0.348 0.597 0.404
Ti has 6 O at 1.81–2.17 Å; O–O contacts of 1.21 Å; Ti–Ti contacts of 2.98 Å.
Volume 23.83 Å³/atom. Energy +1.7 meV/atom.
By those neighbours, the Ti polyhedra share corners and edges with one another and form sheets; no two Xe share an anion. All the bonds between cations and anions together form isolated groups and sheets.

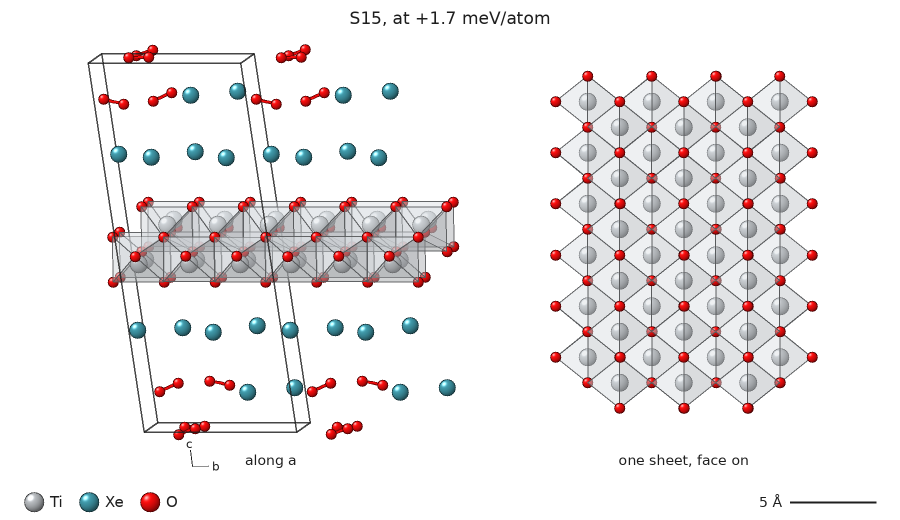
S15, at +1.7 meV/atom, seen along a (left) and as one sheet, face on (right), with its conventional cell outlined. Polyhedra are drawn round Ti.

S27, with 60 atoms in the cell that was calculated:
P1; a 7.458, b 8.929, c 21.992, α 81.7, β 81.7, γ 90.0
Ti 0.391 0.164 0.535
Ti 0.684 0.033 0.434
Ti 0.391 0.497 0.535
Ti 0.684 0.366 0.434
Ti 0.391 0.830 0.535
Ti 0.684 0.700 0.434
Ti 0.891 0.164 0.535
Ti 0.184 0.033 0.434
Ti 0.891 0.497 0.535
Ti 0.184 0.366 0.434
Ti 0.891 0.830 0.535
Ti 0.184 0.700 0.434
Xe 0.331 0.818 0.885
Xe 0.012 0.859 0.246
Xe 0.560 0.608 0.728
Xe 0.010 0.369 0.247
Xe 0.561 0.112 0.717
Xe 0.060 0.857 0.723
Xe 0.836 0.562 0.893
Xe 0.513 0.105 0.254
Xe 0.823 0.066 0.880
Xe 0.518 0.615 0.234
Xe 0.063 0.371 0.722
Xe 0.191 0.678 0.078
O 0.771 0.441 0.073
O 0.704 0.217 0.386
O 0.652 0.174 0.507
O 0.422 0.023 0.462
O 0.283 0.377 0.872
O 0.371 0.980 0.583
O 0.123 0.108 0.995
O 0.705 0.550 0.386
O 0.652 0.507 0.507
O 0.422 0.357 0.462
O 0.720 0.325 0.107
O 0.370 0.313 0.583
O 0.354 0.259 0.863
O 0.703 0.884 0.386
O 0.652 0.840 0.507
O 0.422 0.690 0.462
O 0.517 0.264 0.990
O 0.369 0.646 0.583
O 0.329 0.076 0.108
O 0.204 0.217 0.386
O 0.152 0.173 0.507
O 0.922 0.023 0.462
O 0.715 0.964 0.056
O 0.869 0.980 0.583
O 0.434 0.376 0.000
O 0.204 0.550 0.386
O 0.152 0.507 0.507
O 0.922 0.356 0.462
O 0.246 0.186 0.122
O 0.870 0.313 0.583
O 0.761 0.962 0.106
O 0.205 0.884 0.386
O 0.152 0.840 0.507
O 0.922 0.690 0.462
O 0.045 0.223 0.005
O 0.871 0.646 0.583
Ti has 6 O at 1.81–2.17 Å; O–O contacts of 1.21 Å; Ti–Ti contacts of 2.97–2.98 Å.
Volume 23.89 Å³/atom. Energy +2.0 meV/atom.
By those neighbours, the Ti polyhedra share corners and edges with one another and form sheets; no two Xe share an anion. All the bonds between cations and anions together form isolated groups and sheets.

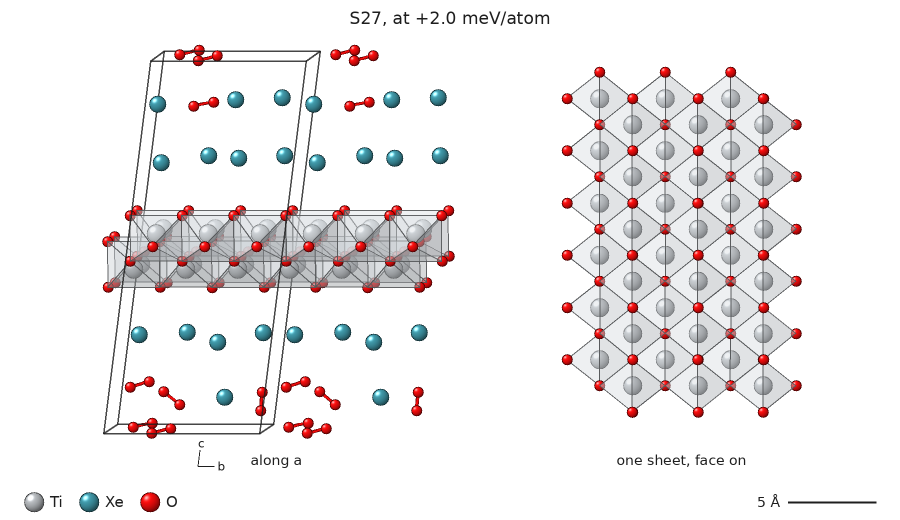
S27, at +2.0 meV/atom, seen along a (left) and as one sheet, face on (right), with its conventional cell outlined. Polyhedra are drawn round Ti.

S36, with 60 atoms in the cell that was calculated:
P1; a 7.457, b 8.929, c 21.611, α 88.3, β 85.4, γ 90.0
Ti 0.128 0.863 0.452
Ti 0.855 0.022 0.553
Ti 0.128 0.529 0.452
Ti 0.855 0.689 0.553
Ti 0.128 0.196 0.452
Ti 0.855 0.355 0.553
Ti 0.628 0.863 0.452
Ti 0.355 0.022 0.553
Ti 0.628 0.529 0.452
Ti 0.355 0.689 0.553
Ti 0.628 0.196 0.452
Ti 0.355 0.355 0.553
Xe 0.422 0.553 0.270
Xe 0.564 0.593 0.740
Xe 0.631 0.810 0.102
Xe 0.062 0.841 0.746
Xe 0.418 0.054 0.261
Xe 0.557 0.081 0.742
Xe 0.921 0.299 0.261
Xe 0.685 0.814 0.906
Xe 0.136 0.565 0.103
Xe 0.062 0.338 0.737
Xe 0.924 0.811 0.265
Xe 0.194 0.559 0.903
O 0.761 0.447 0.001
O 0.843 0.852 0.602
O 0.372 0.861 0.480
O 0.111 0.024 0.526
O 0.648 0.339 0.876
O 0.138 0.033 0.404
O 0.653 0.233 0.123
O 0.845 0.518 0.601
O 0.372 0.527 0.480
O 0.111 0.691 0.526
O 0.854 0.337 0.004
O 0.140 0.700 0.404
O 0.752 0.236 0.880
O 0.844 0.185 0.601
O 0.372 0.194 0.480
O 0.111 0.357 0.525
O 0.564 0.346 0.127
O 0.140 0.366 0.404
O 0.474 0.143 0.000
O 0.345 0.852 0.601
O 0.872 0.861 0.480
O 0.611 0.024 0.526
O 0.170 0.109 0.889
O 0.641 0.033 0.404
O 0.162 0.024 0.107
O 0.343 0.518 0.601
O 0.872 0.527 0.480
O 0.611 0.690 0.526
O 0.389 0.257 0.004
O 0.639 0.700 0.404
O 0.092 0.065 0.937
O 0.343 0.185 0.601
O 0.872 0.194 0.480
O 0.611 0.357 0.526
O 0.041 0.106 0.095
O 0.639 0.366 0.404
Ti has 6 O at 1.81–2.17 Å; O–O contacts of 1.21 Å; Ti–Ti contacts of 2.98 Å.
Volume 23.89 Å³/atom. Energy +2.1 meV/atom.
By those neighbours, the Ti polyhedra share corners and edges with one another and form sheets; no two Xe share an anion. All the bonds between cations and anions together form isolated groups and sheets.

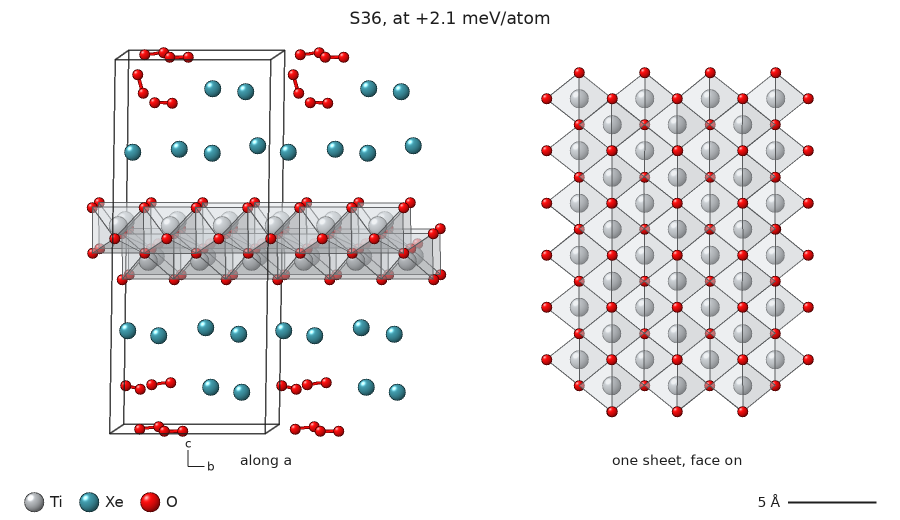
S36, at +2.1 meV/atom, seen along a (left) and as one sheet, face on (right), with its conventional cell outlined. Polyhedra are drawn round Ti.

S73, with 60 atoms in the cell that was calculated:
P1; a 7.458, b 8.929, c 21.752, α 88.5, β 85.1, γ 90.0
Ti 0.691 0.373 0.451
Ti 0.916 0.533 0.552
Ti 0.691 0.039 0.451
Ti 0.916 0.200 0.552
Ti 0.690 0.706 0.451
Ti 0.916 0.866 0.552
Ti 0.191 0.373 0.451
Ti 0.416 0.533 0.552
Ti 0.191 0.040 0.451
Ti 0.416 0.200 0.552
Ti 0.190 0.706 0.451
Ti 0.416 0.866 0.552
Xe 0.986 0.676 0.268
Xe 0.929 0.173 0.958
Xe 0.839 0.445 0.111
Xe 0.619 0.329 0.744
Xe 0.987 0.164 0.260
Xe 0.620 0.822 0.733
Xe 0.476 0.412 0.268
Xe 0.118 0.562 0.735
Xe 0.366 0.163 0.089
Xe 0.114 0.076 0.742
Xe 0.491 0.922 0.259
Xe 0.446 0.045 0.894
O 0.620 0.764 0.007
O 0.905 0.363 0.600
O 0.934 0.371 0.479
O 0.673 0.535 0.524
O 0.971 0.808 0.870
O 0.702 0.543 0.403
O 0.800 0.924 0.111
O 0.903 0.030 0.600
O 0.934 0.038 0.479
O 0.673 0.202 0.524
O 0.587 0.639 0.991
O 0.702 0.209 0.403
O 0.851 0.717 0.878
O 0.904 0.697 0.600
O 0.934 0.704 0.479
O 0.673 0.868 0.524
O 0.953 0.904 0.123
O 0.703 0.876 0.403
O 0.189 0.791 0.998
O 0.403 0.363 0.600
O 0.434 0.371 0.479
O 0.173 0.535 0.524
O 0.359 0.598 0.878
O 0.203 0.543 0.403
O 0.350 0.712 0.129
O 0.405 0.030 0.600
O 0.434 0.038 0.479
O 0.173 0.201 0.524
O 0.054 0.716 0.004
O 0.203 0.209 0.403
O 0.261 0.508 0.906
O 0.404 0.697 0.599
O 0.434 0.704 0.479
O 0.173 0.868 0.524
O 0.317 0.586 0.114
O 0.202 0.876 0.403
Ti has 6 O at 1.81–2.17 Å; O–O contacts of 1.21 Å; Ti–Ti contacts of 2.98 Å.
Volume 24.05 Å³/atom. Energy +3.0 meV/atom.
By those neighbours, the Ti polyhedra share corners and edges with one another and form sheets; no two Xe share an anion. All the bonds between cations and anions together form isolated groups and sheets.

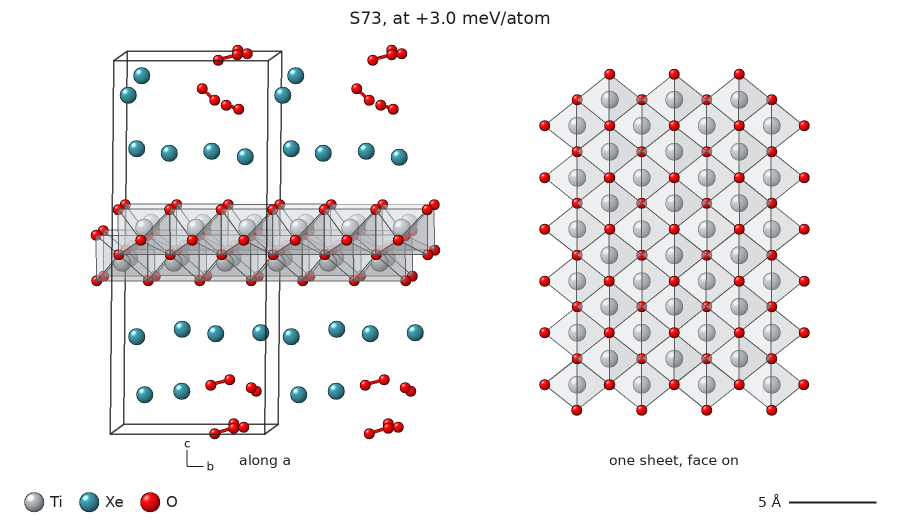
S73, at +3.0 meV/atom, seen along a (left) and as one sheet, face on (right), with its conventional cell outlined. Polyhedra are drawn round Ti.

S89, with 60 atoms in the cell that was calculated:
P1; a 7.461, b 8.931, c 21.565, α 90.4, β 91.7, γ 90.0
Ti 0.178 0.139 0.445
Ti 0.937 0.974 0.545
Ti 0.178 0.472 0.444
Ti 0.937 0.307 0.545
Ti 0.178 0.805 0.444
Ti 0.937 0.640 0.545
Ti 0.678 0.138 0.445
Ti 0.437 0.974 0.545
Ti 0.678 0.471 0.444
Ti 0.437 0.307 0.545
Ti 0.678 0.805 0.444
Ti 0.437 0.640 0.545
Xe 0.416 0.648 0.248
Xe 0.200 0.902 0.734
Xe 0.038 0.629 0.892
Xe 0.203 0.390 0.732
Xe 0.409 0.145 0.266
Xe 0.342 0.908 0.083
Xe 0.847 0.691 0.077
Xe 0.707 0.140 0.737
Xe 0.912 0.909 0.251
Xe 0.699 0.644 0.728
Xe 0.914 0.424 0.262
Xe 0.543 0.863 0.897
O 0.097 0.204 0.941
O 0.942 0.141 0.594
O 0.931 0.139 0.472
O 0.185 0.973 0.518
O 0.033 0.204 0.123
O 0.173 0.971 0.396
O 0.474 0.305 0.120
O 0.940 0.475 0.593
O 0.931 0.472 0.472
O 0.185 0.307 0.518
O 0.010 0.185 0.893
O 0.175 0.304 0.396
O 0.050 0.322 0.097
O 0.941 0.808 0.593
O 0.931 0.806 0.472
O 0.185 0.640 0.518
O 0.317 0.461 0.012
O 0.174 0.638 0.396
O 0.573 0.397 0.869
O 0.441 0.141 0.594
O 0.431 0.139 0.472
O 0.685 0.973 0.518
O 0.752 0.109 0.024
O 0.674 0.971 0.396
O 0.455 0.518 0.996
O 0.441 0.475 0.593
O 0.431 0.472 0.472
O 0.685 0.306 0.518
O 0.462 0.300 0.876
O 0.674 0.304 0.396
O 0.674 0.203 0.993
O 0.442 0.808 0.593
O 0.431 0.805 0.472
O 0.685 0.640 0.518
O 0.628 0.346 0.123
O 0.675 0.637 0.396
Ti has 6 O at 1.81–2.18 Å; O–O contacts of 1.21 Å; Ti–Ti contacts of 2.97–2.98 Å.
Volume 23.94 Å³/atom. Energy +3.2 meV/atom.
By those neighbours, the Ti polyhedra share corners and edges with one another and form sheets; no two Xe share an anion. All the bonds between cations and anions together form isolated groups and sheets.

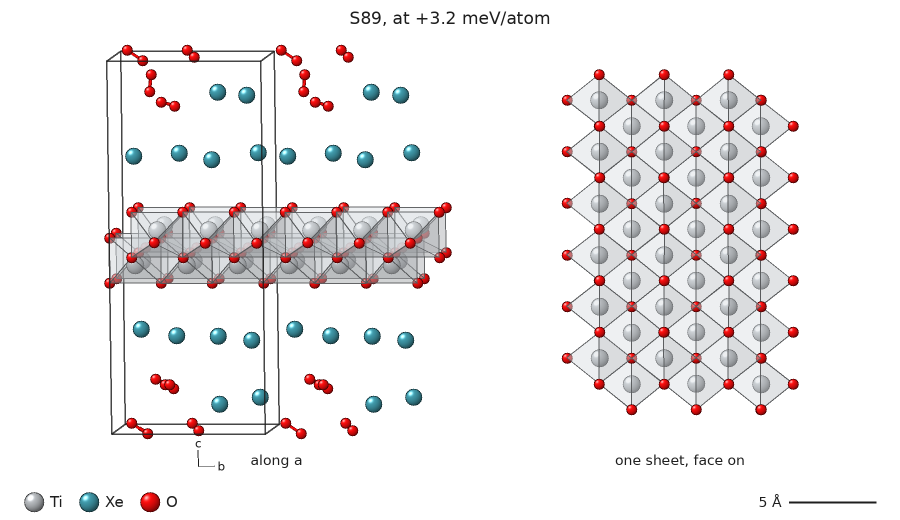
S89, at +3.2 meV/atom, seen along a (left) and as one sheet, face on (right), with its conventional cell outlined. Polyhedra are drawn round Ti.

S239, with 30 atoms in the cell that was calculated:
P1; a 4.767, b 7.037, c 22.140, α 92.2, β 91.2, γ 96.4
Ti 0.622 0.061 0.547
Ti 0.111 0.048 0.448
Ti 0.956 0.727 0.547
Ti 0.444 0.715 0.448
Ti 0.289 0.394 0.547
Ti 0.777 0.381 0.448
Xe 0.975 0.261 0.719
Xe 0.261 0.352 0.250
Xe 0.495 0.280 0.876
Xe 0.763 0.855 0.278
Xe 0.469 0.768 0.744
Xe 0.251 0.850 0.122
O 0.309 0.736 0.952
O 0.272 0.875 0.402
O 0.286 0.891 0.520
O 0.447 0.218 0.475
O 0.444 0.373 0.064
O 0.461 0.233 0.594
O 0.659 0.460 0.047
O 0.604 0.541 0.401
O 0.619 0.557 0.520
O 0.780 0.885 0.475
O 0.981 0.097 0.986
O 0.794 0.900 0.594
O 0.771 0.027 0.010
O 0.939 0.209 0.401
O 0.952 0.224 0.520
O 0.114 0.552 0.475
O 0.085 0.642 0.958
O 0.129 0.567 0.594
Ti has 6 O at 1.81–2.17 Å; O–O contacts of 1.21 Å; Ti–Ti contacts of 2.98 Å.
Volume 24.58 Å³/atom. Energy +6.0 meV/atom.
By those neighbours, the Ti polyhedra share corners and edges with one another and form sheets; no two Xe share an anion. All the bonds between cations and anions together form isolated groups and sheets.

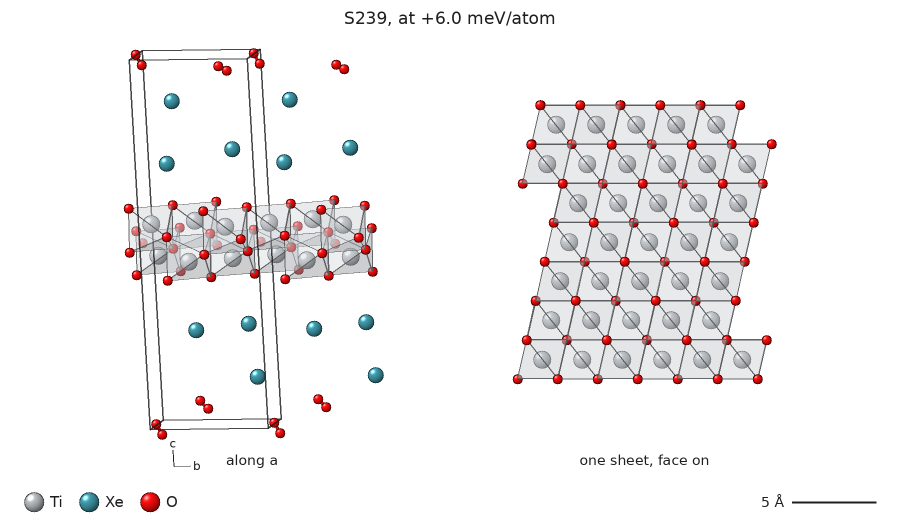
S239, at +6.0 meV/atom, seen along a (left) and as one sheet, face on (right), with its conventional cell outlined. Polyhedra are drawn round Ti.

S326, with 30 atoms in the cell that was calculated:
P1; a 4.765, b 7.038, c 23.285, α 88.1, β 89.6, γ 83.6
Ti 0.420 0.066 0.464
Ti 0.918 0.056 0.558
Ti 0.087 0.733 0.464
Ti 0.585 0.723 0.558
Ti 0.753 0.399 0.464
Ti 0.252 0.389 0.558
Xe 0.142 0.312 0.291
Xe 0.764 0.381 0.745
Xe 0.134 0.962 0.142
Xe 0.247 0.876 0.721
Xe 0.661 0.819 0.291
Xe 0.735 0.883 0.870
O 0.649 0.766 0.029
O 0.751 0.885 0.602
O 0.752 0.897 0.490
O 0.585 0.225 0.532
O 0.394 0.404 0.896
O 0.589 0.237 0.419
O 0.371 0.486 0.941
O 0.418 0.551 0.602
O 0.420 0.563 0.490
O 0.252 0.892 0.532
O 0.926 0.194 0.989
O 0.253 0.905 0.420
O 0.142 0.088 0.985
O 0.083 0.218 0.602
O 0.086 0.230 0.490
O 0.919 0.559 0.532
O 0.861 0.660 0.020
O 0.921 0.571 0.420
Ti has 6 O at 1.81–2.17 Å; O–O contacts of 1.21 Å; Ti–Ti contacts of 2.98 Å.
Volume 25.85 Å³/atom. Energy +7.5 meV/atom.
By those neighbours, the Ti polyhedra share corners and edges with one another and form sheets; no two Xe share an anion. All the bonds between cations and anions together form isolated groups and sheets.

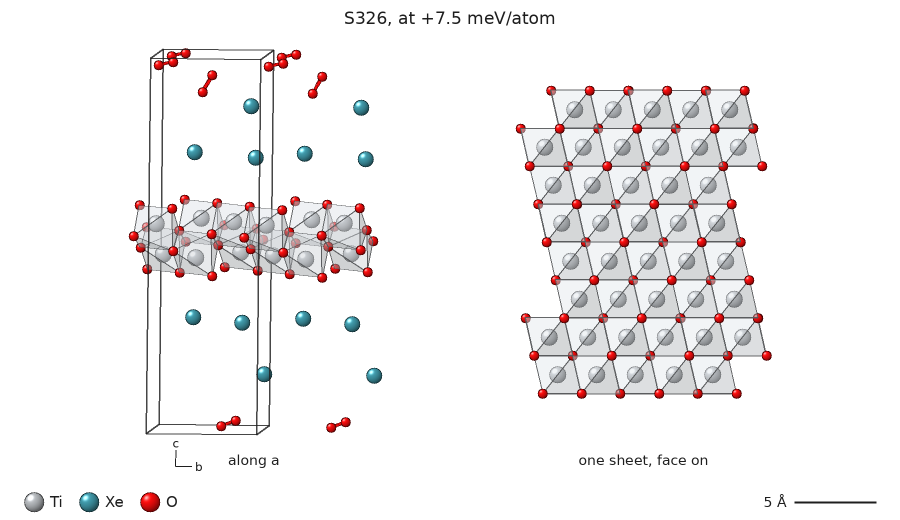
S326, at +7.5 meV/atom, seen along a (left) and as one sheet, face on (right), with its conventional cell outlined. Polyhedra are drawn round Ti.

S372, with 20 atoms in the cell that was calculated:
P1; a 4.764, b 4.766, c 23.496, α 91.5, β 91.7, γ 102.6
Ti 0.708 0.909 0.466
Ti 0.208 0.409 0.466
Ti 0.725 0.425 0.559
Ti 0.225 0.925 0.559
Xe 0.947 0.090 0.067
Xe 0.462 0.530 0.938
Xe 0.986 0.962 0.810
Xe 0.416 0.122 0.299
O 0.362 0.654 0.167
O 0.340 0.499 0.714
O 0.484 0.183 0.603
O 0.463 0.164 0.492
O 0.971 0.171 0.534
O 0.950 0.152 0.422
O 0.470 0.671 0.534
O 0.450 0.652 0.422
O 0.983 0.683 0.603
O 0.963 0.664 0.492
O 0.485 0.696 0.690
O 0.581 0.566 0.170
Ti has 6 O at 1.81–2.17 Å; O–O contacts of 1.21 Å; Ti–Ti contacts of 2.98 Å.
Volume 26.01 Å³/atom. Energy +10.7 meV/atom.
By those neighbours, the Ti polyhedra share corners and edges with one another and form sheets; no two Xe share an anion. All the bonds between cations and anions together form isolated groups and sheets.

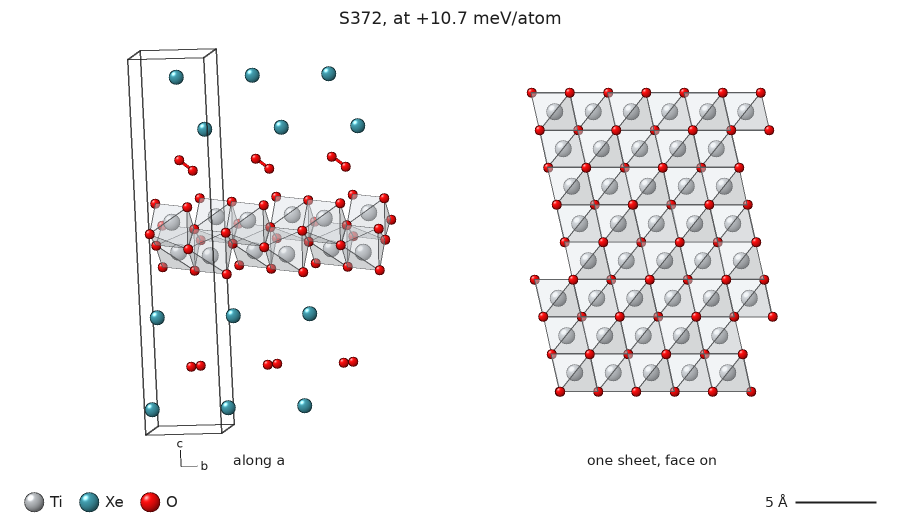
S372, at +10.7 meV/atom, seen along a (left) and as one sheet, face on (right), with its conventional cell outlined. Polyhedra are drawn round Ti.

The lowest state's formation energy from the elements is -1.878 eV per atom. It lies at +58.1 meV/atom against the lowest mixture of the competing phases that were tried. At 0 K in this potential, TiXeO3 is unstable against decomposition into Xe, TiO2 and O2. In this potential, at 100 K TiXeO3 is unstable, and would split into TiO2, Xe and O2 gas; at 200, 300, 450, 600, 750 and 900 K it is unstable, and would split into TiO2, O2 gas and Xe gas.
